# The vibrations of Si3Ge3C10Se2S2N20F20

The nominal charges in Si3Ge3C10Se2S2N20F20 are Si +4, Ge +4, C +4, Se +4, S +4, N -3 and F -1. These are the harmonic vibrations of its low states, in a learned interatomic potential.

## S1, at 0.0 meV/atom

Harmonic phonons, in a supercell of 120 atoms: the mean frequency is 13.91 THz and the highest 70.91 THz.
This small supercell only interpolates most wave vectors, so imaginary modes in it are weak evidence of instability. They came out at q = (0.5, 0, 0.5), 1.80i THz (its cell is too large to follow); q = (0.5, 0, 0), 1.71i THz (its cell is too large to follow); q = (0, 0.5, 0.5), 1.39i THz (its cell is too large to follow); q = (0, 0.5, 0), 1.30i THz (its cell is too large to follow).
On the mesh, 2.4% of the modes came out below 0.3i THz. Imaginary modes count as real in what follows.
The zero-point energy is 86.5 meV/atom. The vibrational free energy is 31.1 meV/atom at 300 K and -240.8 at 900 K, with entropies of 3.70 and 6.43 k per atom.

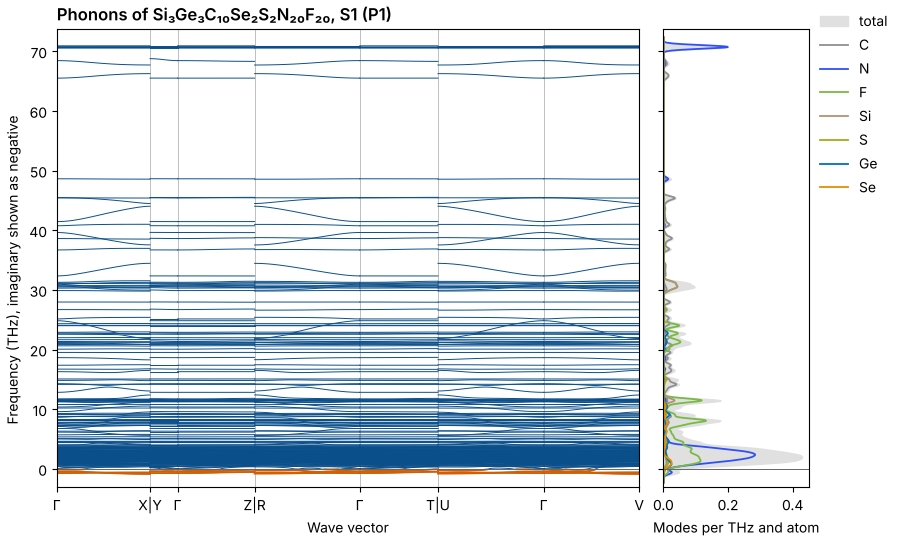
The phonon dispersion of S1, the lowest state, and its density of states by element, from finite displacements in a supercell of 960 atoms in the learned potential, with no splitting of longitudinal and transverse optical modes at Γ. Branches fall to 0.85i THz, but the energy rises when the atoms are moved along the softest, so that may be a roughness of the potential, and is no sound sign of an instability. The top tenth of the frequency range, which ends near 70.9 THz, is 85% N and 15% C by kinetic energy.

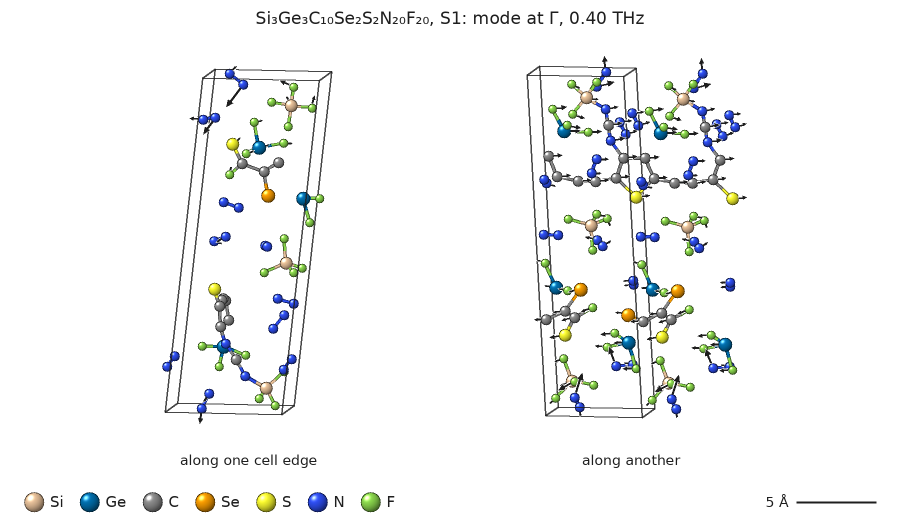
The lowest real optical mode at Γ, in S1: 0.40 THz (13 cm⁻¹). By kinetic energy it is 30% N, 27% F, 16% Ge and 11% C. The arrows give the atoms' displacements, much enlarged and seen along two edges of the cell. Those under 15% of the largest are left out.

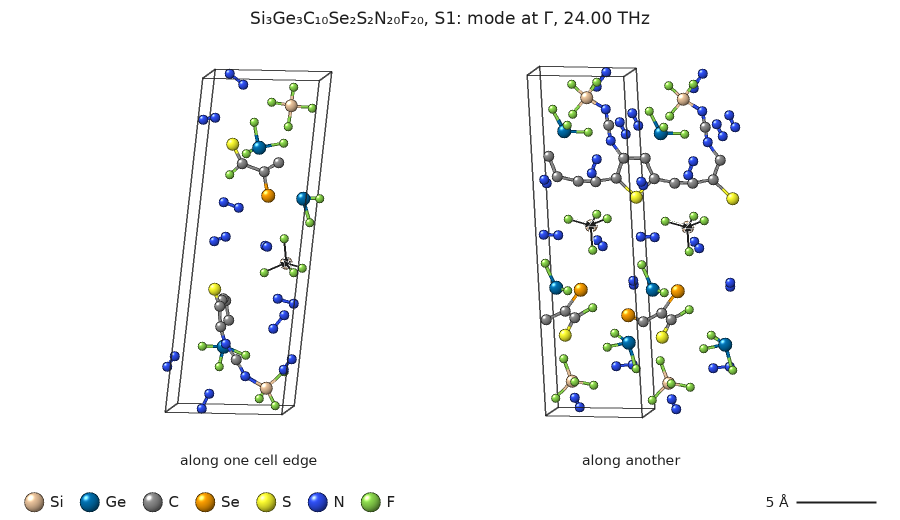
The mode at Γ in which F carries most of the motion, in S1: 24.00 THz (801 cm⁻¹). By kinetic energy it is 100% F. The arrows give the atoms' displacements, much enlarged and seen along two edges of the cell. Those under 15% of the largest are left out.

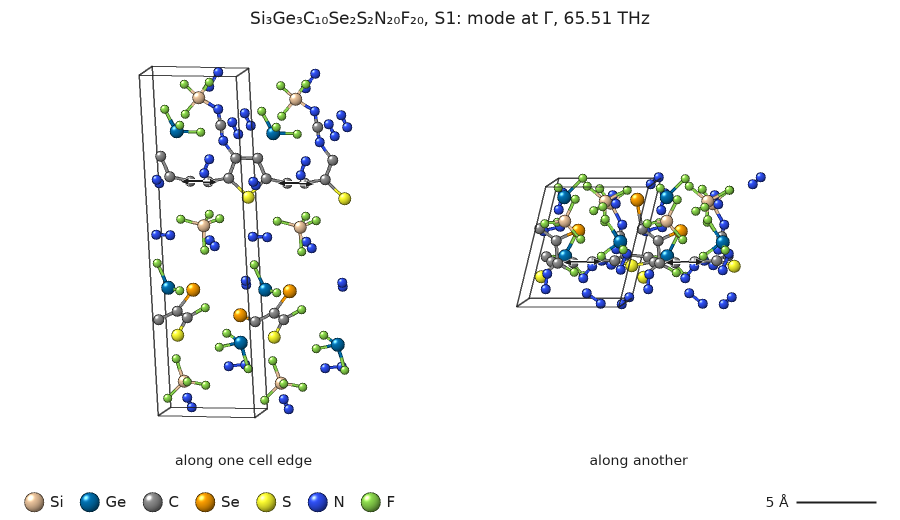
The mode at Γ in which C carries most of the motion, in S1: 65.51 THz (2185 cm⁻¹). By kinetic energy it is 100% C. The arrows give the atoms' displacements, much enlarged and seen along two edges of the cell. Those under 15% of the largest are left out.

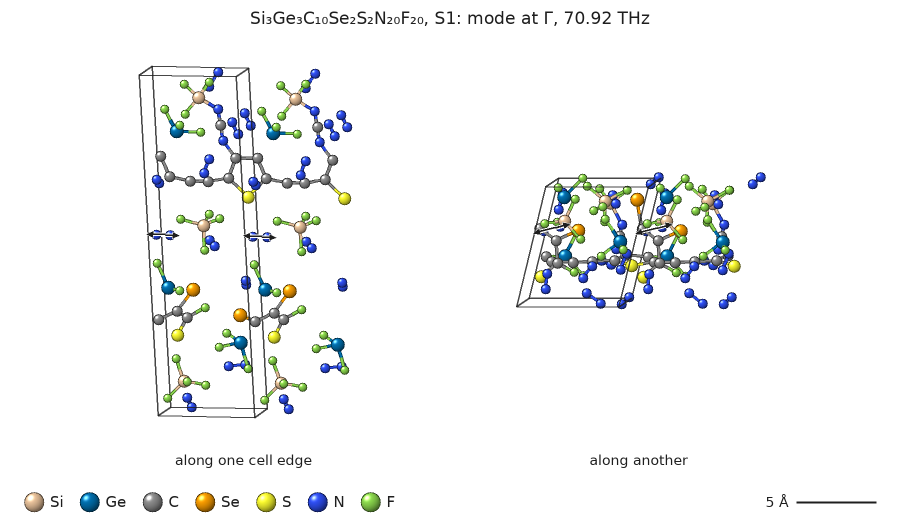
The highest mode at Γ, in S1: 70.92 THz (2366 cm⁻¹). By kinetic energy it is 100% N. The arrows give the atoms' displacements, much enlarged and seen along two edges of the cell. Those under 15% of the largest are left out.

## S2, at +0.5 meV/atom

Harmonic phonons, in a supercell of 120 atoms: the mean frequency is 13.88 THz and the highest 70.93 THz.
This small supercell only interpolates most wave vectors, so imaginary modes in it are weak evidence of instability. They came out at q = (0, 0.5, 0.5), 1.43i THz (its cell is too large to follow); q = (0, 0, 0.5), 1.17i THz (its cell is too large to follow); q = (0.5, 0.5, 0), 1.00i THz (its cell is too large to follow); q = (0.5, 0.5, 0.5), 1.00i THz (its cell is too large to follow).
On the mesh, 2.0% of the modes came out below 0.3i THz. Imaginary modes count as real in what follows.
The zero-point energy is 86.3 meV/atom. The vibrational free energy is 28.8 meV/atom at 300 K and -247.7 at 900 K, with entropies of 3.79 and 6.52 k per atom.

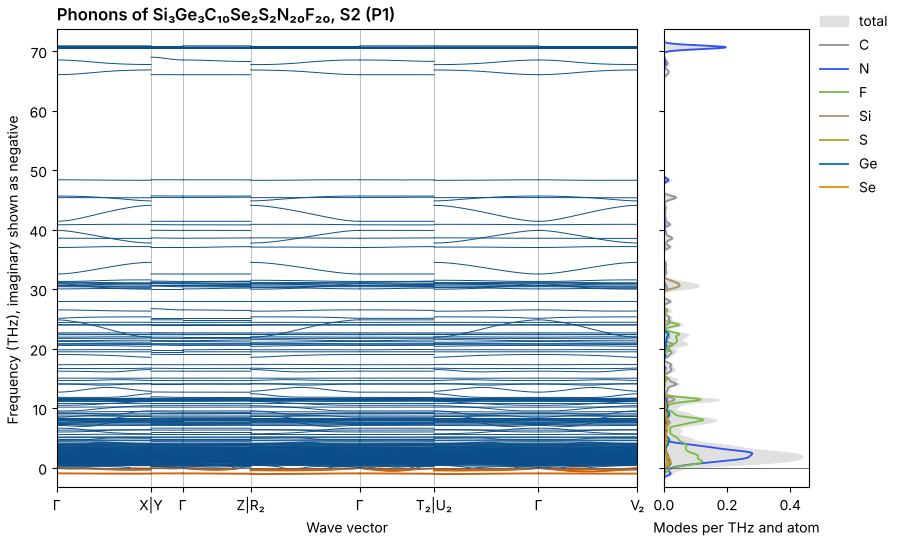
The phonon dispersion of S2, at +0.5 meV/atom, and its density of states by element, from finite displacements in a supercell of 960 atoms in the learned potential, with no splitting of longitudinal and transverse optical modes at Γ. Branches fall to 1.05i THz, but the energy rises when the atoms are moved along the softest, so that may be a roughness of the potential, and is no sound sign of an instability. The top tenth of the frequency range, which ends near 70.9 THz, is 85% N and 15% C by kinetic energy.

## S4, at +1.0 meV/atom

Harmonic phonons, in a supercell of 120 atoms: the mean frequency is 13.88 THz and the highest 70.96 THz.
This small supercell only interpolates most wave vectors, so imaginary modes in it are weak evidence of instability. They came out at q = (0, 0.5, 0.5), 1.27i THz (its cell is too large to follow); q = (0, 0, 0.5), 1.05i THz (its cell is too large to follow); q = (0, 0.5, 0), 0.95i THz (its cell is too large to follow); q = (0.5, 0, 0), 0.87i THz (its cell is too large to follow).
On the mesh, 2.2% of the modes came out below 0.3i THz. Imaginary modes count as real in what follows.
The zero-point energy is 86.3 meV/atom. The vibrational free energy is 29.3 meV/atom at 300 K and -246.2 at 900 K, with entropies of 3.77 and 6.50 k per atom.

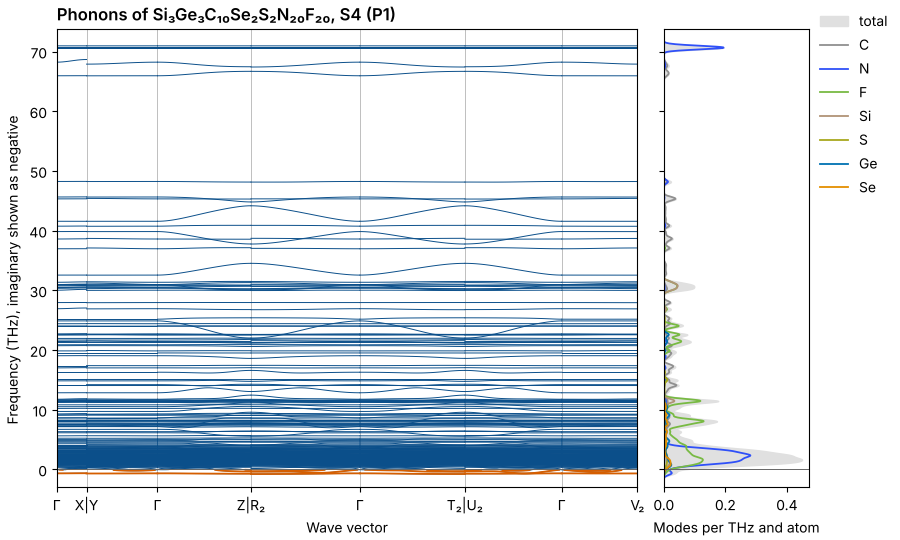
The phonon dispersion of S4, at +1.0 meV/atom, and its density of states by element, from finite displacements in a supercell of 960 atoms in the learned potential, with no splitting of longitudinal and transverse optical modes at Γ. Branches fall to 0.77i THz, but the energy rises when the atoms are moved along the softest, so that may be a roughness of the potential, and is no sound sign of an instability. The top tenth of the frequency range, which ends near 71.0 THz, is 85% N and 15% C by kinetic energy.
